# Thermoelectric transport: KRb4Mg9Au4H27, polymorph S8

The bands are VASP's, in r²SCAN, with a Hubbard U where the polymorph has one.

The nominal charges in KRb4Mg9Au4H27 are K +1, Rb +1, Mg +2, Au +1 and H -1.

## Thermoelectric transport in KRb4Mg9Au4H27 (S8)

The values are those of state S8, which stands for the polymorph. The bands, and any rates of scattering, are those of the calculation of the carriers.

### From the bands alone

The Seebeck coefficient S is the mean entropy that a carrier takes with it, over its charge. It depends on how the time between collisions changes with energy, and not on its size, so with few carriers, all of one kind, the bands nearly settle it. Rigid bands are filled to each doping. Two simple models show how much it hangs on the scattering: one time for all carriers, and a rate in proportion to the density of states, as sound waves give. σ/τ is the conductivity for each second of that one time. A mean S is tr(σS)/tr σ, in which each direction counts by its conductivity, so off-diagonal terms can put it outside the three entries shown. The second model's rate can turn the sign of S, which is that model's doing and no prediction. Where heat excites about as many carriers as the doping gives, electrons and holes cancel in S, which then hangs on the gap and on the ratio of their times.

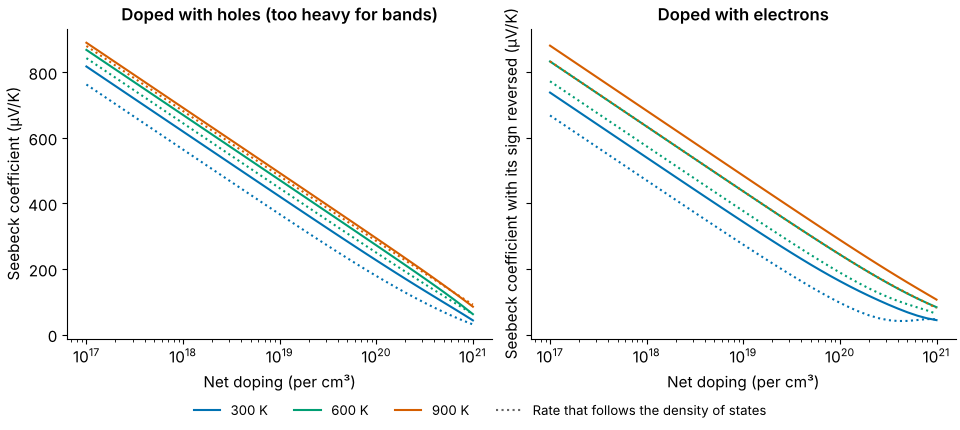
The Seebeck coefficient of KRb4Mg9Au4H27 (S8) from its bands alone, for grains side by side. Solid lines give every carrier the same time between collisions, and dotted ones a rate of scattering in proportion to the density of states. Where the carriers are too heavy for bands, the values are only formal.

With holes, which are too heavy for band transport, so that these are formal values, BoltzTraP2's sums give the following, with S in μV/K:

| T (K) | Net doping per cm³ | Fermi level into the band (eV) | S xx | S yy | S zz | Mean S | Mean S in the second model | σ/τ (S/(m s)) |
| --- | --- | --- | --- | --- | --- | --- | --- | --- |
| 300 | 10¹⁷ | −0.187 | +827 | +811 | +797 | +817 | +763 | 8.89×10¹⁴ |
| 300 | 3×10¹⁷ | −0.159 | +732 | +716 | +702 | +723 | +668 | 2.67×10¹⁵ |
| 300 | 10¹⁸ | −0.128 | +628 | +613 | +598 | +619 | +564 | 8.89×10¹⁵ |
| 300 | 3×10¹⁸ | −0.099 | +534 | +518 | +504 | +525 | +470 | 2.66×10¹⁶ |
| 300 | 10¹⁹ | −0.067 | +430 | +415 | +400 | +421 | +367 | 8.84×10¹⁶ |
| 300 | 3×10¹⁹ | −0.038 | +336 | +323 | +306 | +327 | +275 | 2.62×10¹⁷ |
| 300 | 10²⁰ | −0.003 | +235 | +226 | +203 | +226 | +179 | 8.43×10¹⁷ |
| 300 | 3×10²⁰ | +0.036 | +146 | +150 | +108 | +138 | +100 | 2.29×10¹⁸ |
| 300 | 10²¹ | +0.100 | +49 | +75 | −1 | +43 | +31 | 5.40×10¹⁸ |
| 600 | 10¹⁷ | −0.431 | +874 | +887 | +840 | +868 | +843 | 5.97×10¹⁴ |
| 600 | 3×10¹⁷ | −0.374 | +779 | +792 | +746 | +773 | +748 | 1.79×10¹⁵ |
| 600 | 10¹⁸ | −0.312 | +675 | +689 | +642 | +670 | +645 | 5.96×10¹⁵ |
| 600 | 3×10¹⁸ | −0.255 | +581 | +594 | +547 | +575 | +550 | 1.79×10¹⁶ |
| 600 | 10¹⁹ | −0.192 | +477 | +490 | +443 | +471 | +446 | 5.94×10¹⁶ |
| 600 | 3×10¹⁹ | −0.135 | +382 | +396 | +348 | +376 | +352 | 1.77×10¹⁷ |
| 600 | 10²⁰ | −0.070 | +278 | +293 | +243 | +272 | +250 | 5.74×10¹⁷ |
| 600 | 3×10²⁰ | −0.005 | +181 | +200 | +145 | +176 | +159 | 1.59×10¹⁸ |
| 600 | 10²¹ | +0.088 | +65 | +94 | +26 | +62 | +62 | 3.92×10¹⁸ |
| 900 | 10¹⁷ | −0.688 | +893 | +915 | +862 | +890 | +880 | 4.41×10¹⁴ |
| 900 | 3×10¹⁷ | −0.603 | +798 | +820 | +767 | +795 | +785 | 1.32×10¹⁵ |
| 900 | 10¹⁸ | −0.510 | +694 | +716 | +664 | +692 | +682 | 4.41×10¹⁵ |
| 900 | 3×10¹⁸ | −0.424 | +600 | +622 | +569 | +597 | +587 | 1.32×10¹⁶ |
| 900 | 10¹⁹ | −0.331 | +496 | +518 | +465 | +493 | +483 | 4.40×10¹⁶ |
| 900 | 3×10¹⁹ | −0.245 | +401 | +423 | +370 | +398 | +389 | 1.31×10¹⁷ |
| 900 | 10²⁰ | −0.148 | +296 | +319 | +265 | +294 | +285 | 4.27×10¹⁷ |
| 900 | 3×10²⁰ | −0.055 | +199 | +224 | +167 | +197 | +192 | 1.19×10¹⁸ |
| 900 | 10²¹ | +0.071 | +85 | +116 | +52 | +85 | +91 | 3.06×10¹⁸ |

With four different tenths of the k-points left out of the fit, the mean S at 300 K and 10¹⁹ holes per cm³ is +421.3, +421.1, +421.1 and +421.1.

With electrons, BoltzTraP2's sums give the following, with S in μV/K:

| T (K) | Net doping per cm³ | Fermi level into the band (eV) | S xx | S yy | S zz | Mean S | Mean S in the second model | σ/τ (S/(m s)) |
| --- | --- | --- | --- | --- | --- | --- | --- | --- |
| 300 | 10¹⁷ | −0.158 | −757 | −728 | −722 | −738 | −668 | 3.43×10¹⁵ |
| 300 | 3×10¹⁷ | −0.130 | −663 | −634 | −627 | −643 | −574 | 1.03×10¹⁶ |
| 300 | 10¹⁸ | −0.099 | −559 | −530 | −524 | −540 | −470 | 3.43×10¹⁶ |
| 300 | 3×10¹⁸ | −0.070 | −465 | −436 | −429 | −446 | −376 | 1.03×10¹⁷ |
| 300 | 10¹⁹ | −0.038 | −363 | −333 | −327 | −343 | −274 | 3.40×10¹⁷ |
| 300 | 3×10¹⁹ | −0.006 | −274 | −242 | −235 | −253 | −185 | 9.96×10¹⁷ |
| 300 | 10²⁰ | +0.035 | −186 | −150 | −139 | −163 | −97 | 3.07×10¹⁸ |
| 300 | 3×10²⁰ | +0.086 | −120 | −77 | −55 | −94 | −45 | 7.62×10¹⁸ |
| 300 | 10²¹ | +0.182 | −51 | −28 | +3 | −44 | −46 | 1.73×10¹⁹ |
| 600 | 10¹⁷ | −0.382 | −858 | −813 | −792 | −833 | −772 | 2.52×10¹⁵ |
| 600 | 3×10¹⁷ | −0.325 | −763 | −718 | −697 | −738 | −678 | 7.55×10¹⁵ |
| 600 | 10¹⁸ | −0.263 | −659 | −614 | −593 | −634 | −574 | 2.52×10¹⁶ |
| 600 | 3×10¹⁸ | −0.206 | −565 | −520 | −499 | −540 | −480 | 7.54×10¹⁶ |
| 600 | 10¹⁹ | −0.143 | −461 | −416 | −395 | −437 | −377 | 2.50×10¹⁷ |
| 600 | 3×10¹⁹ | −0.084 | −368 | −323 | −301 | −343 | −284 | 7.41×10¹⁷ |
| 600 | 10²⁰ | −0.016 | −268 | −223 | −199 | −244 | −189 | 2.37×10¹⁸ |
| 600 | 3×10²⁰ | +0.057 | −180 | −138 | −110 | −160 | −117 | 6.41×10¹⁸ |
| 600 | 10²¹ | +0.176 | −89 | −68 | −48 | −83 | −63 | 1.71×10¹⁹ |
| 900 | 10¹⁷ | −0.626 | −898 | −862 | −839 | −881 | −833 | 2.07×10¹⁵ |
| 900 | 3×10¹⁷ | −0.541 | −804 | −767 | −744 | −786 | −738 | 6.20×10¹⁵ |
| 900 | 10¹⁸ | −0.448 | −700 | −664 | −640 | −683 | −635 | 2.07×10¹⁶ |
| 900 | 3×10¹⁸ | −0.362 | −605 | −569 | −546 | −588 | −540 | 6.20×10¹⁶ |
| 900 | 10¹⁹ | −0.268 | −502 | −465 | −442 | −485 | −437 | 2.06×10¹⁷ |
| 900 | 3×10¹⁹ | −0.182 | −407 | −371 | −348 | −390 | −343 | 6.14×10¹⁷ |
| 900 | 10²⁰ | −0.083 | −304 | −270 | −246 | −289 | −244 | 2.00×10¹⁸ |
| 900 | 3×10²⁰ | +0.016 | −212 | −181 | −157 | −199 | −160 | 5.62×10¹⁸ |
| 900 | 10²¹ | +0.159 | −111 | −96 | −84 | −107 | −81 | 1.59×10¹⁹ |

With four different tenths of the k-points left out of the fit, the mean S at 300 K and 10¹⁹ electrons per cm³ is −342.6, −342.9, −342.9 and −342.1.

### Limits

The error bar on a Seebeck coefficient from the bands alone is its largest change when a tenth of the k-points is left out of the fit. That covers the sampling alone, and not the functional or the model. Spin–orbit coupling is left out of S8, though heavy elements make up much of a band edge in the run that relaxed the cell, so that side's mass is uncertain. No power factor is given for holes. The holes' conductivity mass is over 3 electron masses, so they would go only about an atomic spacing between collisions, and band transport doesn't describe them. No power factor is given for electrons. It would need the static permittivity and the elastic constants of this cell from DFT. The holes are so heavy that they may hop, and the Seebeck coefficient of a band then doesn't apply. The bands are taken as rigid, and as they are at 0 K. Whether the crystal can be doped so far, or survives these temperatures, isn't decided here.
